# Powder patterns and thermal motion: Zn3BP3O12, polymorph S1

DFT here is VASP in r²SCAN+rVV10.

The nominal charges in Zn3BP3O12 are Zn +2, B +3, P +5 and O -2.

The phonons here are calculated in the learned interatomic potential that was used for the structure search.

A powder pattern is how a laboratory would recognise the phase. The lines' places follow from the cell by Bragg's law, λ = 2d sin θ, and their strengths from the structure factor F = Σ f·exp(−2π² g·U·g)·exp(2πi g·r), summed over the atoms. Here g is the reciprocal vector of length 1/d, r an atom's place, U its tensor of mean square displacements, and f its scattering strength. For X-rays f starts at the atomic number and falls with sin θ/λ, and for neutrons it's a fixed length, which doesn't grow with the atomic number. Both come from standard tables for neutral, natural atoms. The wavelength is set to λ = 1.5406 Å (copper Kα₁) throughout.

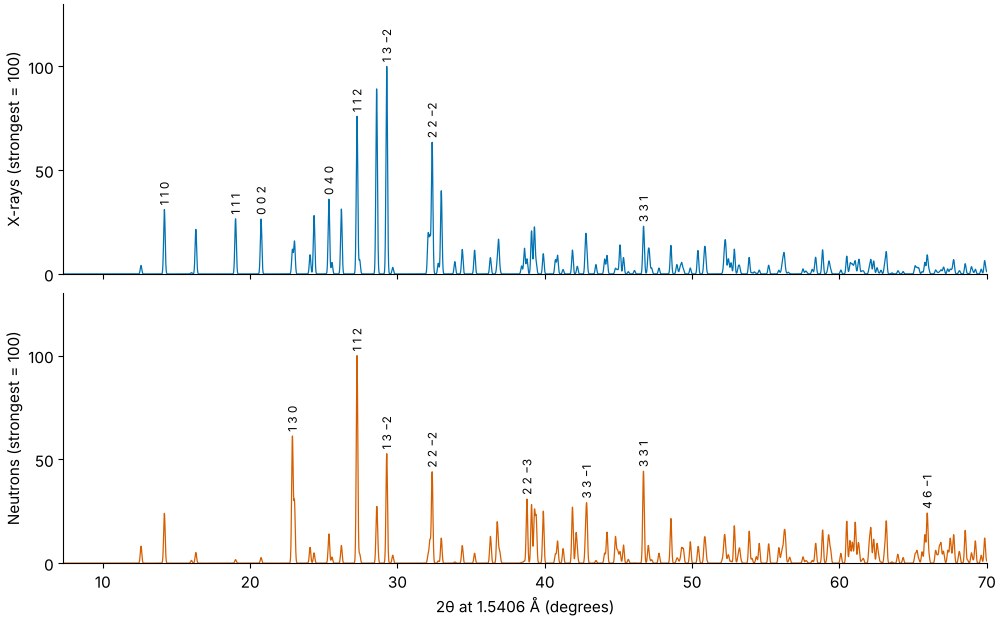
The calculated powder pattern of S1, for X-rays (top) and neutrons (bottom). Lines are given a full width of 0.12°, and some strong peaks are labelled, in the conventional cell of S1, by the reflection that adds the most at their top.

## Polymorph S1

DFT's static cell, in Cc, has a = 7.078, b = 14.018 and c = 8.692 Å, with α = 90.0°, β = 101.3° and γ = 90.0°. The thermal strain comes from the learned potential's phonons in twelve strained cells. To first order it is the elastic compliance times Σ E·γ/V, where E is a mode's energy with its zero-point part, γ its Grüneisen tensor and V the volume. At 300 K that gives 0.39%, 0.19% and 0.43% along a, b and c. The cell then has a = 7.106, b = 14.044 and c = 8.730 Å, with α = 90.0°, β = 101.4° and γ = 90.0°, which is 1.0% larger in volume. The fractional coordinates are left as DFT's.

### Thermal motion

An atom of mass m has U = Σ E·e·e*/(m·ω²), averaged over the mesh's wave vectors and summed over the branches, where E is a mode's energy with its zero-point part and e the atom's part of its eigenvector. These come from the learned potential's harmonic phonons, on a mesh of 8×8×6. A finite mesh misses a little of the longest waves' motion. At 300 K the distinct sites have the following, in Å², with B = 8π²U for the mean.

| Element and Wyckoff letter | x | y | z | Least U | Middle | Greatest | Mean U | B |
| --- | --- | --- | --- | --- | --- | --- | --- | --- |
| B a | 0.6539 | 0.5012 | 0.9260 | 0.0051 | 0.0066 | 0.0075 | 0.0064 | 0.51 |
| O a | 0.5451 | 0.8031 | 0.5485 | 0.0067 | 0.0155 | 0.0217 | 0.0146 | 1.16 |
| O a | 0.8320 | 0.5592 | 0.9956 | 0.0058 | 0.0063 | 0.0104 | 0.0075 | 0.59 |
| O a | 0.4902 | 0.5323 | 0.9898 | 0.0052 | 0.0067 | 0.0133 | 0.0084 | 0.66 |
| O a | 0.9019 | 0.7439 | 0.4937 | 0.0058 | 0.0087 | 0.0121 | 0.0089 | 0.70 |
| O a | 0.7901 | 0.9427 | 0.6888 | 0.0051 | 0.0087 | 0.0144 | 0.0094 | 0.74 |
| O a | 0.0138 | 0.6086 | 0.7835 | 0.0063 | 0.0091 | 0.0194 | 0.0116 | 0.92 |
| O a | 0.4869 | 0.8875 | 0.8437 | 0.0065 | 0.0117 | 0.0185 | 0.0122 | 0.96 |
| O a | 0.1696 | 0.7990 | 0.7349 | 0.0062 | 0.0123 | 0.0180 | 0.0122 | 0.96 |
| O a | 0.1970 | 0.9025 | 0.9695 | 0.0063 | 0.0070 | 0.0123 | 0.0085 | 0.67 |
| O a | 0.7567 | 0.7187 | 0.8479 | 0.0058 | 0.0079 | 0.0138 | 0.0092 | 0.72 |
| O a | 0.6216 | 0.5180 | 0.7587 | 0.0047 | 0.0073 | 0.0151 | 0.0091 | 0.72 |
| O a | 0.3385 | 0.6094 | 0.6045 | 0.0056 | 0.0177 | 0.0259 | 0.0164 | 1.29 |
| P a | 0.4302 | 0.5140 | 0.6351 | 0.0047 | 0.0053 | 0.0065 | 0.0055 | 0.43 |
| P a | 0.3116 | 0.8348 | 0.8781 | 0.0054 | 0.0061 | 0.0069 | 0.0061 | 0.48 |
| P a | 0.9205 | 0.6471 | 0.9130 | 0.0054 | 0.0062 | 0.0071 | 0.0062 | 0.49 |
| Zn a | 0.5188 | 0.9839 | 0.6962 | 0.0074 | 0.0084 | 0.0101 | 0.0086 | 0.68 |
| Zn a | 0.1889 | 0.7206 | 0.5484 | 0.0064 | 0.0094 | 0.0111 | 0.0089 | 0.71 |
| Zn a | 0.8073 | 0.7998 | 0.6714 | 0.0070 | 0.0077 | 0.0168 | 0.0105 | 0.83 |

| T (K) | Mean U of B | Mean U of O | Mean U of P | Mean U of Zn |
| --- | --- | --- | --- | --- |
| 0 | 0.0026 | 0.0034 | 0.0016 | 0.0020 |
| 100 | 0.0034 | 0.0049 | 0.0026 | 0.0036 |
| 200 | 0.0049 | 0.0076 | 0.0042 | 0.0064 |
| 300 | 0.0064 | 0.0107 | 0.0059 | 0.0094 |
| 400 | 0.0080 | 0.0138 | 0.0077 | 0.0124 |
| 600 | 0.0114 | 0.0202 | 0.0114 | 0.0184 |
| 900 | 0.0167 | 0.0300 | 0.0169 | 0.0276 |

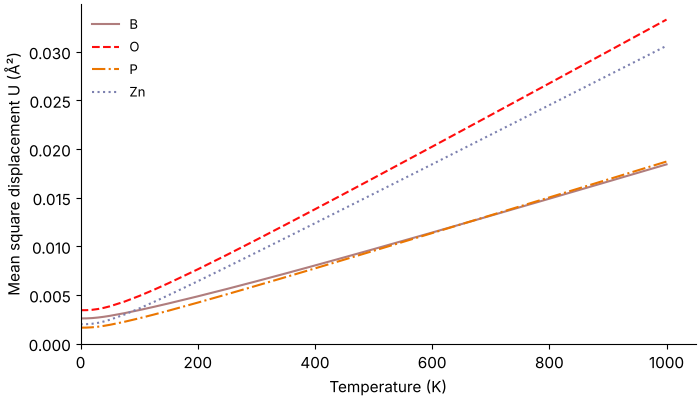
The harmonic mean square displacement along one direction in S1, averaged over directions and over each element's atoms. What remains at 0 K is zero-point motion.

### The strongest X-ray line, worked through

For 1 3 −2, d = 3.0486 Å, so 2θ = 29.27° and sin θ/λ = 0.1640 per Å. Each element's sum is over its atoms in the calculated cell of 38, and holds their phases and thermal factors.

| Element | f (electrons) | Sum, real part | Imaginary part |
| --- | --- | --- | --- |
| B | 3.12 | −0.632 | 1.870 |
| O | 6.24 | 1.581 | 2.837 |
| P | 11.23 | 2.359 | 0.095 |
| Zn | 25.59 | 3.726 | 1.551 |

Adding f times each sum gives |F| = 144.8 electrons. The line's strength is |F|² times the number of equivalent reflections, 4, times the Lorentz and polarisation factor (1 + cos²2θ)/(sin²θ·cos θ) = 28.5. Neutrons have the same form without the factor 1 + cos²2θ.

### Lines

From 2θ = 3.1° to 70°, 179 distinct reflections reach 1% of the strongest for X-rays or for neutrons. These are the 150 strongest. Reflections that overlap are listed apart.

| h k l | d (Å) | 2θ (°) | Equivalents | X-ray F (electrons) | X-ray strength (strongest = 100) | Neutron F (fm) | Neutron strength (strongest = 100) |
| --- | --- | --- | --- | --- | --- | --- | --- |
| 0 2 0 | 7.0222 | 12.60 | 2 | 17.3 | 4.1 | 13.0 | 8.2 |
| 1 1 0 | 6.2404 | 14.18 | 4 | 38.0 | 31.0 | 17.7 | 24.0 |
| 0 2 1 | 5.4285 | 16.32 | 4 | 36.5 | 21.4 | 9.4 | 5.1 |
| 1 1 1 | 4.6644 | 19.01 | 4 | 47.5 | 26.6 | 6.3 | 1.7 |
| 0 0 2 | 4.2788 | 20.74 | 2 | 73.3 | 26.4 | 12.1 | 2.7 |
| 1 3 0 | 3.8855 | 22.87 | 4 | 37.9 | 11.5 | 44.8 | 60.6 |
| 1 1 −2 | 3.8622 | 23.01 | 4 | 44.4 | 15.6 | 31.2 | 29.1 |
| 1 3 −1 | 3.6945 | 24.07 | 4 | 35.8 | 9.2 | 16.7 | 7.6 |
| 0 2 2 | 3.6539 | 24.34 | 4 | 63.2 | 28.1 | 13.6 | 4.9 |
| 0 4 0 | 3.5111 | 25.35 | 2 | 105.5 | 36.0 | 33.7 | 14.1 |
| 2 0 0 | 3.4829 | 25.55 | 2 | 41.7 | 5.5 | 15.5 | 2.9 |
| 1 3 1 | 3.3997 | 26.19 | 4 | 71.9 | 31.3 | 19.1 | 8.5 |
| 1 1 2 | 3.2693 | 27.26 | 4 | 116.9 | 75.9 | 68.1 | 100.0 |
| 0 4 1 | 3.2483 | 27.44 | 4 | 35.2 | 6.8 | 14.4 | 4.4 |
| 2 2 0 | 3.1202 | 28.59 | 4 | 132.3 | 87.8 | 33.3 | 21.9 |
| 2 2 −1 | 3.1142 | 28.64 | 4 | 22.2 | 2.5 | 21.2 | 8.8 |
| 1 3 −2 | 3.0486 | 29.27 | 4 | 144.8 | 100.0 | 52.9 | 52.8 |
| 2 0 −2 | 3.0078 | 29.68 | 2 | 36.8 | 3.1 | 20.4 | 3.8 |
| 1 1 −3 | 2.7876 | 32.08 | 4 | 69.1 | 18.7 | 15.9 | 4.0 |
| 2 2 1 | 2.7775 | 32.20 | 4 | 66.5 | 17.2 | 26.2 | 10.8 |
| 2 2 −2 | 2.7648 | 32.35 | 4 | 128.2 | 63.2 | 53.0 | 43.9 |
| 1 3 2 | 2.7306 | 32.77 | 4 | 37.2 | 5.2 | 8.2 | 1.0 |
| 0 4 2 | 2.7143 | 32.97 | 4 | 104.2 | 40.1 | 28.3 | 12.1 |
| 0 2 3 | 2.6428 | 33.89 | 4 | 41.3 | 5.9 | 6.5 | 0.6 |
| 1 5 0 | 2.6051 | 34.40 | 4 | 59.1 | 11.8 | 24.6 | 8.5 |
| 1 5 −1 | 2.5451 | 35.23 | 4 | 59.9 | 11.4 | 18.9 | 4.8 |
| 2 4 0 | 2.4727 | 36.30 | 4 | 41.9 | 5.3 | 23.9 | 7.2 |
| 2 0 2 | 2.4725 | 36.30 | 2 | 35.6 | 1.9 | 23.0 | 3.3 |
| 2 4 −1 | 2.4697 | 36.35 | 4 | 18.3 | 1.0 | 15.8 | 3.2 |
| 1 5 1 | 2.4424 | 36.77 | 4 | 40.0 | 4.7 | 39.3 | 19.1 |
| 1 1 3 | 2.4364 | 36.86 | 4 | 73.3 | 15.5 | 19.4 | 4.6 |
| 1 3 −3 | 2.4308 | 36.95 | 4 | 22.5 | 1.5 | 19.7 | 4.8 |
| 0 6 0 | 2.3407 | 38.43 | 2 | 53.8 | 3.8 | 8.0 | 0.4 |
| 3 1 −1 | 2.3293 | 38.62 | 4 | 66.9 | 11.7 | 5.7 | 0.4 |
| 2 2 −3 | 2.3197 | 38.79 | 4 | 53.0 | 7.3 | 52.6 | 30.9 |
| 1 5 −2 | 2.3020 | 39.10 | 4 | 90.3 | 20.7 | 50.6 | 28.2 |
| 2 4 1 | 2.2914 | 39.29 | 4 | 65.2 | 10.7 | 12.1 | 1.6 |
| 3 1 0 | 2.2908 | 39.30 | 4 | 68.5 | 11.8 | 45.8 | 22.9 |
| 2 4 −2 | 2.2842 | 39.42 | 4 | 44.7 | 5.0 | 44.3 | 21.4 |
| 0 6 1 | 2.2578 | 39.90 | 4 | 63.4 | 9.8 | 48.5 | 25.1 |
| 0 4 3 | 2.2140 | 40.72 | 4 | 53.9 | 6.7 | 20.4 | 4.3 |
| 3 1 −2 | 2.2065 | 40.86 | 4 | 62.3 | 8.9 | 32.3 | 10.6 |
| 1 3 3 | 2.1873 | 41.24 | 4 | 30.7 | 2.1 | 26.5 | 7.0 |
| 1 5 2 | 2.1555 | 41.88 | 4 | 72.7 | 11.5 | 52.6 | 27.0 |
| 1 1 −4 | 2.1435 | 42.12 | 4 | 6.0 | 0.1 | 37.6 | 13.6 |
| 0 0 4 | 2.1394 | 42.21 | 2 | 58.4 | 3.7 | 29.7 | 4.2 |
| 3 1 1 | 2.1124 | 42.77 | 4 | 88.8 | 16.4 | 36.7 | 12.7 |
| 3 3 −1 | 2.1088 | 42.85 | 4 | 63.9 | 8.4 | 50.9 | 24.3 |
| 3 3 0 | 2.0801 | 43.47 | 4 | 47.4 | 4.5 | 11.8 | 1.3 |
| 0 6 2 | 2.0535 | 44.06 | 4 | 60.5 | 7.1 | 23.1 | 4.7 |
| 0 2 4 | 2.0465 | 44.22 | 4 | 67.8 | 8.9 | 41.0 | 14.9 |
| 2 4 2 | 2.0216 | 44.80 | 4 | 37.6 | 2.6 | 38.1 | 12.6 |
| 3 3 −2 | 2.0164 | 44.92 | 4 | 31.7 | 1.9 | 23.5 | 4.8 |
| 2 4 −3 | 2.0134 | 44.99 | 4 | 16.4 | 0.5 | 18.2 | 2.9 |
| 2 0 −4 | 2.0085 | 45.10 | 2 | 123.0 | 14.0 | 35.4 | 5.4 |
| 1 5 −3 | 1.9986 | 45.34 | 4 | 65.8 | 7.9 | 32.1 | 8.7 |
| 3 3 1 | 1.9439 | 46.69 | 4 | 98.7 | 16.6 | 67.9 | 37.2 |
| 2 6 0 | 1.9428 | 46.72 | 4 | 57.0 | 5.5 | 29.8 | 7.2 |
| 2 2 −4 | 1.9311 | 47.02 | 4 | 72.4 | 8.8 | 31.6 | 8.0 |
| 1 7 0 | 1.9280 | 47.10 | 4 | 70.4 | 8.3 | 15.2 | 1.8 |
| 1 1 4 | 1.9221 | 47.25 | 4 | 40.8 | 2.8 | 14.5 | 1.7 |
| 1 7 −1 | 1.9033 | 47.75 | 4 | 41.8 | 2.8 | 24.8 | 4.8 |
| 3 1 2 | 1.8733 | 48.56 | 4 | 93.7 | 13.7 | 53.3 | 21.5 |
| 1 7 1 | 1.8592 | 48.95 | 4 | 52.2 | 4.2 | 15.4 | 1.8 |
| 2 6 1 | 1.8510 | 49.18 | 4 | 44.8 | 3.0 | 13.9 | 1.4 |
| 2 6 −2 | 1.8473 | 49.29 | 4 | 57.8 | 5.0 | 30.6 | 6.9 |
| 3 3 −3 | 1.8432 | 49.41 | 4 | 38.8 | 2.3 | 29.9 | 6.5 |
| 0 4 4 | 1.8270 | 49.87 | 4 | 44.1 | 2.9 | 37.8 | 10.3 |
| 0 6 3 | 1.8095 | 50.39 | 4 | 88.5 | 11.2 | 26.4 | 5.0 |
| 3 5 −1 | 1.8078 | 50.44 | 4 | 7.9 | 0.1 | 24.4 | 4.2 |
| 1 7 −2 | 1.7949 | 50.83 | 4 | 79.5 | 8.9 | 36.2 | 9.2 |
| 1 3 4 | 1.7925 | 50.90 | 4 | 77.6 | 8.4 | 32.4 | 7.3 |
| 3 3 2 | 1.7528 | 52.14 | 4 | 40.9 | 2.2 | 22.9 | 3.5 |
| 2 4 3 | 1.7508 | 52.20 | 4 | 82.2 | 9.0 | 39.4 | 10.4 |
| 3 5 −2 | 1.7486 | 52.28 | 4 | 94.8 | 11.9 | 26.9 | 4.8 |
| 2 4 −4 | 1.7434 | 52.44 | 4 | 61.9 | 5.0 | 22.5 | 3.4 |
| 4 0 −2 | 1.7373 | 52.64 | 2 | 90.8 | 5.4 | 16.7 | 0.9 |
| 1 1 −5 | 1.7306 | 52.86 | 4 | 96.4 | 12.0 | 52.4 | 18.0 |
| 1 7 2 | 1.7228 | 53.12 | 4 | 26.6 | 0.9 | 19.3 | 2.4 |
| 0 8 1 | 1.7197 | 53.22 | 4 | 50.5 | 3.2 | 31.9 | 6.6 |
| 3 5 1 | 1.7006 | 53.87 | 4 | 75.2 | 7.0 | 41.2 | 10.8 |
| 2 6 2 | 1.6998 | 53.89 | 4 | 29.8 | 1.1 | 28.2 | 5.1 |
| 4 2 −2 | 1.6864 | 54.36 | 4 | 14.8 | 0.3 | 22.4 | 3.1 |
| 2 0 4 | 1.6808 | 54.55 | 2 | 55.8 | 1.9 | 55.3 | 9.5 |
| 0 2 5 | 1.6628 | 55.19 | 4 | 60.1 | 4.2 | 39.0 | 9.3 |
| 3 3 −4 | 1.6439 | 55.88 | 4 | 39.8 | 1.8 | 35.3 | 7.5 |
| 1 7 −3 | 1.6395 | 56.05 | 4 | 30.3 | 1.0 | 24.1 | 3.5 |
| 3 1 3 | 1.6371 | 56.14 | 4 | 70.9 | 5.6 | 30.8 | 5.6 |
| 2 2 4 | 1.6347 | 56.23 | 4 | 55.1 | 3.4 | 11.2 | 0.8 |
| 1 3 −5 | 1.6342 | 56.25 | 4 | 73.4 | 6.0 | 43.4 | 11.2 |
| 3 5 −3 | 1.6320 | 56.33 | 4 | 37.9 | 1.6 | 41.8 | 10.3 |
| 0 8 2 | 1.6242 | 56.62 | 4 | 10.5 | 0.1 | 21.8 | 2.8 |
| 4 2 1 | 1.6009 | 57.52 | 4 | 47.7 | 2.4 | 23.1 | 3.1 |
| 0 6 4 | 1.5792 | 58.39 | 4 | 82.2 | 6.9 | 39.7 | 8.8 |
| 3 5 2 | 1.5682 | 58.84 | 4 | 70.9 | 5.1 | 28.5 | 4.5 |
| 2 8 0 | 1.5677 | 58.86 | 4 | 78.2 | 6.2 | 44.8 | 11.1 |
| 4 4 0 | 1.5601 | 59.17 | 4 | 28.2 | 0.8 | 23.4 | 3.0 |
| 1 7 3 | 1.5583 | 59.25 | 4 | 48.8 | 2.4 | 40.7 | 9.1 |
| 4 4 −2 | 1.5571 | 59.30 | 4 | 66.0 | 4.3 | 31.1 | 5.3 |
| 3 3 3 | 1.5548 | 59.40 | 4 | 45.2 | 2.0 | 33.4 | 6.1 |
| 0 4 5 | 1.5385 | 60.09 | 4 | 44.1 | 1.9 | 29.6 | 4.7 |
| 2 6 3 | 1.5292 | 60.49 | 4 | 72.1 | 4.9 | 47.6 | 12.0 |
| 3 7 −1 | 1.5291 | 60.50 | 4 | 62.0 | 3.6 | 39.3 | 8.2 |
| 2 6 −4 | 1.5243 | 60.71 | 4 | 61.3 | 3.5 | 45.3 | 10.8 |
| 1 9 0 | 1.5228 | 60.78 | 4 | 57.3 | 3.1 | 2.0 | 0.0 |
| 3 1 −5 | 1.5206 | 60.87 | 4 | 65.3 | 4.0 | 43.3 | 9.8 |
| 2 8 −2 | 1.5162 | 61.07 | 4 | 60.6 | 3.4 | 47.0 | 11.6 |
| 2 4 4 | 1.5161 | 61.07 | 4 | 49.5 | 2.3 | 38.6 | 7.8 |
| 4 0 2 | 1.5120 | 61.25 | 2 | 71.1 | 2.3 | 49.6 | 6.4 |
| 1 9 −1 | 1.5105 | 61.32 | 4 | 66.6 | 4.1 | 34.1 | 6.1 |
| 2 4 −5 | 1.5099 | 61.35 | 4 | 51.1 | 2.4 | 3.1 | 0.1 |
| 0 8 3 | 1.4951 | 62.02 | 4 | 55.4 | 2.7 | 42.8 | 9.4 |
| 3 7 −2 | 1.4928 | 62.13 | 4 | 86.2 | 6.6 | 56.0 | 16.0 |
| 4 4 1 | 1.4890 | 62.31 | 4 | 36.0 | 1.1 | 28.2 | 4.0 |
| 3 5 −4 | 1.4888 | 62.32 | 4 | 65.7 | 3.8 | 29.0 | 4.3 |
| 1 9 1 | 1.4882 | 62.35 | 4 | 41.1 | 1.5 | 27.4 | 3.8 |
| 4 4 −3 | 1.4838 | 62.55 | 4 | 57.9 | 3.0 | 42.5 | 9.1 |
| 1 5 −5 | 1.4815 | 62.66 | 4 | 21.4 | 0.4 | 26.1 | 3.4 |
| 1 7 −4 | 1.4728 | 63.07 | 4 | 71.8 | 4.5 | 35.3 | 6.2 |
| 4 2 −4 | 1.4705 | 63.18 | 4 | 109.3 | 10.3 | 63.0 | 19.8 |
| 1 9 −2 | 1.4546 | 63.95 | 4 | 24.0 | 0.5 | 27.2 | 3.6 |
| 1 1 −6 | 1.4472 | 64.32 | 4 | 37.3 | 1.2 | 23.6 | 2.7 |
| 3 1 4 | 1.4306 | 65.15 | 4 | 52.1 | 2.2 | 25.0 | 3.0 |
| 2 8 −3 | 1.4285 | 65.26 | 4 | 59.2 | 2.8 | 34.6 | 5.7 |
| 0 0 6 | 1.4263 | 65.38 | 2 | 83.1 | 2.8 | 28.7 | 2.0 |
| 2 0 −6 | 1.4221 | 65.59 | 2 | 28.7 | 0.3 | 31.4 | 2.3 |
| 3 5 3 | 1.4216 | 65.62 | 4 | 31.2 | 0.8 | 26.4 | 3.3 |
| 3 7 −3 | 1.4183 | 65.79 | 4 | 83.7 | 5.5 | 53.7 | 13.5 |
| 1 9 2 | 1.4154 | 65.94 | 4 | 58.3 | 2.7 | 42.0 | 8.3 |
| 4 6 −1 | 1.4151 | 65.96 | 4 | 90.6 | 6.4 | 58.1 | 15.8 |
| 5 1 −1 | 1.4131 | 66.07 | 4 | 49.6 | 1.9 | 28.1 | 3.7 |
| 0 10 0 | 1.4044 | 66.52 | 2 | 70.0 | 1.9 | 50.8 | 6.0 |
| 5 1 −2 | 1.4022 | 66.65 | 4 | 30.6 | 0.7 | 27.2 | 3.4 |
| 2 2 5 | 1.3998 | 66.78 | 4 | 33.6 | 0.9 | 39.8 | 7.3 |
| 0 2 6 | 1.3977 | 66.89 | 4 | 42.2 | 1.4 | 42.7 | 8.4 |
| 1 7 4 | 1.3948 | 67.05 | 4 | 47.8 | 1.7 | 26.4 | 3.2 |
| 1 3 −6 | 1.3894 | 67.34 | 4 | 56.0 | 2.4 | 27.0 | 3.3 |
| 4 4 2 | 1.3887 | 67.38 | 4 | 11.5 | 0.1 | 26.6 | 3.2 |
| 5 1 0 | 1.3864 | 67.51 | 4 | 48.4 | 1.8 | 39.8 | 7.2 |
| 0 10 1 | 1.3859 | 67.53 | 4 | 25.3 | 0.5 | 32.8 | 4.9 |
| 4 4 −4 | 1.3824 | 67.73 | 4 | 71.3 | 3.8 | 40.0 | 7.2 |
| 0 6 5 | 1.3816 | 67.77 | 4 | 71.3 | 3.8 | 41.7 | 7.8 |
| 3 7 2 | 1.3758 | 68.10 | 4 | 28.7 | 0.6 | 25.3 | 2.9 |
| 3 3 4 | 1.3747 | 68.16 | 4 | 41.0 | 1.2 | 29.3 | 3.8 |
| 1 9 −3 | 1.3681 | 68.53 | 4 | 82.7 | 5.0 | 59.6 | 15.8 |
| 2 6 −5 | 1.3608 | 68.95 | 4 | 68.2 | 3.3 | 32.9 | 4.8 |
| 5 1 −3 | 1.3561 | 69.22 | 4 | 56.6 | 2.3 | 48.1 | 10.1 |
| 5 3 −2 | 1.3494 | 69.62 | 4 | 57.3 | 2.3 | 29.5 | 3.8 |
| 4 6 1 | 1.3454 | 69.85 | 4 | 87.4 | 5.3 | 39.0 | 6.6 |
| 4 2 3 | 1.3454 | 69.86 | 4 | 38.7 | 1.0 | 35.5 | 5.5 |

## Limits

As a test, six supercells were drawn from the harmonic phonons' own distribution of displacements, with zero-point motion. This is the rms force that the harmonic constants miss in them, as a share of the whole, at the first of 100, 300 and 600 K where it passes 40%. The test's supercell is smaller than the phonons', and has harmonic constants of its own. A large share need not shift an element's mean frequency much.

| T (K) | All atoms of S1 | B | O | P | Zn |
| --- | --- | --- | --- | --- | --- |
| 600 | 30% | 26% | 32% | 26% | 44% |

Texture, absorption, anomalous scattering and diffuse scattering are left out. Neutrons are strongly absorbed by natural B, and that absorption is left out. With the force constants interpolated between the supercell's own wave vectors, S1 has imaginary modes down to 0.33i THz, which are left out of any sum that meets them. At q = (−2/31, −2/31, −3/31) in the conventional cell's reciprocal axes, interpolation gives 0.33i THz, and a supercell that holds that wave vector gives 0.51 THz. So that mode is an artefact of the interpolation. False softness tends to overstate the atoms' thermal motion, and makes other values that hang on the lowest modes less sure. For Zn in S1 44% of the rms force isn't harmonic at 600 K, so that element's motion is rough from there. No separate long-range electric term is added to the phonons, so the splitting of longitudinal from transverse optical modes is missing at Γ and rough near it.
